# Powder patterns and thermal motion: Er3Bi8Sb, polymorph F1

DFT here is VASP in r²SCAN+rVV10.

Er3Bi8Sb is treated as an alloy, with no charges.

The phonons here are calculated in the learned interatomic potential that was used for the structure search.

A powder pattern is how a laboratory would recognise the phase. The lines' places follow from the cell by Bragg's law, λ = 2d sin θ, and their strengths from the structure factor F = Σ f·exp(−2π² g·U·g)·exp(2πi g·r), summed over the atoms. Here g is the reciprocal vector of length 1/d, r an atom's place, U its tensor of mean square displacements, and f its scattering strength. For X-rays f starts at the atomic number and falls with sin θ/λ, and for neutrons it's a fixed length, which doesn't grow with the atomic number. Both come from standard tables for neutral, natural atoms. The wavelength is set to λ = 1.5406 Å (copper Kα₁) throughout.

Polymorph F1 is an ensemble of orderings. Patterns were simulated for ordering F1-1 (Cm, 24 atoms) and ordering F1-9 (P1, 48 atoms), which stand for 81% and 19% of its weight at 300 K, each for itself and for any uncalculated orderings that are assigned to it. The drawn pattern is their sum with those weights. Each is a periodic ordering, so disorder within a crystal isn't included.

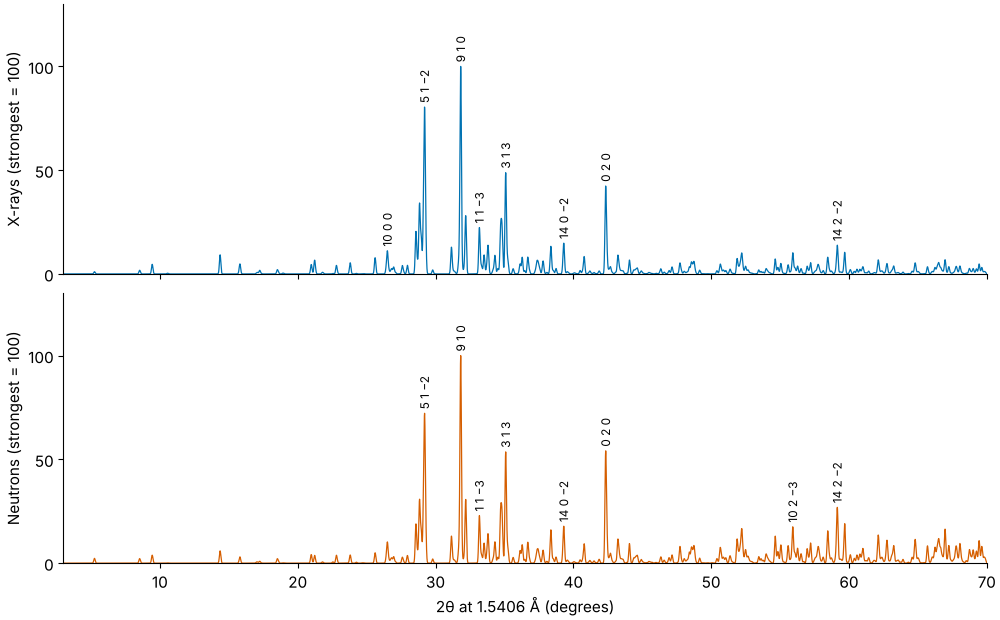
The calculated powder pattern of ordering F1-1 and ordering F1-9, added by their weights as separate crystallites, for X-rays (top) and neutrons (bottom). Lines are given a full width of 0.12°, and some strong peaks are labelled, in the conventional cell of ordering F1-1, by the reflection that adds the most at their top.

## Ordering F1-1

DFT's static cell, in Cm, has a = 33.701, b = 4.251 and c = 10.386 Å, with α = 90.0°, β = 97.1° and γ = 90.0°. The thermal strain comes from the learned potential's phonons in twelve strained cells. To first order it is the elastic compliance times Σ E·γ/V, where E is a mode's energy with its zero-point part, γ its Grüneisen tensor and V the volume. At 300 K that gives 0.49%, 0.35% and 0.63% along a, b and c. The cell then has a = 33.866, b = 4.266 and c = 10.451 Å, with α = 90.0°, β = 97.2° and γ = 90.0°, which is 1.5% larger in volume. The fractional coordinates are left as DFT's.

### Thermal motion

An atom of mass m has U = Σ E·e·e*/(m·ω²), averaged over the mesh's wave vectors and summed over the branches, where E is a mode's energy with its zero-point part and e the atom's part of its eigenvector. These come from the learned potential's harmonic phonons, on a mesh of 18×8×4. A finite mesh misses a little of the longest waves' motion. At 300 K the distinct sites have the following, in Å², with B = 8π²U for the mean.

| Element and Wyckoff letter | x | y | z | Least U | Middle | Greatest | Mean U | B |
| --- | --- | --- | --- | --- | --- | --- | --- | --- |
| Sb a | 0.1239 | 0.0000 | 0.1064 | 0.0083 | 0.0090 | 0.0107 | 0.0093 | 0.74 |
| Sb a | 0.1726 | 0.5000 | 0.8005 | 0.0083 | 0.0090 | 0.0107 | 0.0093 | 0.74 |
| Er a | 0.4691 | 0.0000 | 0.0136 | 0.0102 | 0.0106 | 0.0169 | 0.0126 | 0.99 |
| Er a | 0.0856 | 0.5000 | 0.2690 | 0.0083 | 0.0084 | 0.0110 | 0.0092 | 0.73 |
| Er a | 0.1072 | 0.0000 | 0.7976 | 0.0081 | 0.0094 | 0.0111 | 0.0095 | 0.75 |
| Er a | 0.2107 | 0.0000 | 0.6378 | 0.0083 | 0.0084 | 0.0110 | 0.0092 | 0.73 |
| Er a | 0.1894 | 0.5000 | 0.1092 | 0.0081 | 0.0094 | 0.0111 | 0.0095 | 0.75 |
| Er a | 0.3271 | 0.0000 | 0.8917 | 0.0102 | 0.0106 | 0.0169 | 0.0126 | 0.99 |
| Bi a | 0.1143 | 0.0000 | 0.4974 | 0.0082 | 0.0114 | 0.0134 | 0.0110 | 0.87 |
| Bi a | 0.0587 | 0.5000 | 0.9514 | 0.0090 | 0.0129 | 0.0141 | 0.0120 | 0.95 |
| Bi a | 0.4709 | 0.0000 | 0.3655 | 0.0170 | 0.0239 | 0.0248 | 0.0219 | 1.73 |
| Bi a | 0.3850 | 0.0000 | 0.1989 | 0.0158 | 0.0242 | 0.0272 | 0.0224 | 1.77 |
| Bi a | 0.0036 | 0.0000 | 0.7950 | 0.0138 | 0.0161 | 0.0185 | 0.0161 | 1.27 |
| Bi a | 0.0133 | 0.0000 | 0.2082 | 0.0094 | 0.0098 | 0.0166 | 0.0119 | 0.94 |
| Bi a | 0.0564 | 0.5000 | 0.5827 | 0.0127 | 0.0138 | 0.0177 | 0.0148 | 1.17 |
| Bi a | 0.4108 | 0.0000 | 0.7122 | 0.0158 | 0.0242 | 0.0272 | 0.0224 | 1.77 |
| Bi a | 0.3937 | 0.5000 | 0.4275 | 0.0145 | 0.0169 | 0.0811 | 0.0375 | 2.96 |
| Bi a | 0.3258 | 0.0000 | 0.5406 | 0.0170 | 0.0239 | 0.0248 | 0.0219 | 1.73 |
| Bi a | 0.2402 | 0.0000 | 0.3243 | 0.0127 | 0.0138 | 0.0177 | 0.0148 | 1.17 |
| Bi a | 0.2829 | 0.5000 | 0.6993 | 0.0094 | 0.0098 | 0.0166 | 0.0119 | 0.94 |
| Bi a | 0.2933 | 0.5000 | 0.1119 | 0.0138 | 0.0161 | 0.0185 | 0.0161 | 1.27 |
| Bi a | 0.3983 | 0.5000 | 0.9395 | 0.0088 | 0.0109 | 0.0284 | 0.0160 | 1.27 |
| Bi a | 0.2379 | 0.0000 | 0.9557 | 0.0090 | 0.0129 | 0.0141 | 0.0120 | 0.95 |
| Bi a | 0.1822 | 0.5000 | 0.4090 | 0.0082 | 0.0114 | 0.0134 | 0.0110 | 0.87 |

| T (K) | Mean U of Sb | Mean U of Er | Mean U of Bi |
| --- | --- | --- | --- |
| 0 | 0.0015 | 0.0013 | 0.0016 |
| 100 | 0.0034 | 0.0037 | 0.0059 |
| 200 | 0.0063 | 0.0070 | 0.0115 |
| 300 | 0.0093 | 0.0105 | 0.0171 |
| 400 | 0.0124 | 0.0139 | 0.0228 |
| 600 | 0.0185 | 0.0208 | 0.0341 |
| 900 | 0.0277 | 0.0311 | 0.0511 |

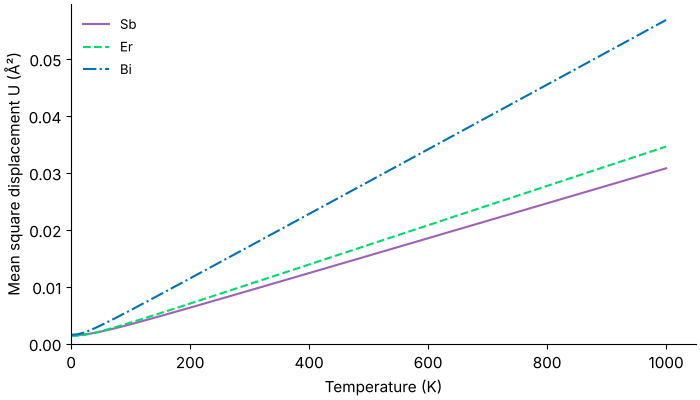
The harmonic mean square displacement along one direction in ordering F1-1, averaged over directions and over each element's atoms. What remains at 0 K is zero-point motion.

### The strongest X-ray line, worked through

For 9 1 0, d = 2.8093 Å, so 2θ = 31.83° and sin θ/λ = 0.1780 per Å. Each element's sum is over its atoms in the calculated cell of 24, and holds their phases and thermal factors.

| Element | f (electrons) | Sum, real part | Imaginary part |
| --- | --- | --- | --- |
| Sb | 42.29 | 1.655 | 0.968 |
| Er | 58.69 | 2.959 | 1.724 |
| Bi | 71.99 | 9.260 | 5.201 |

Adding f times each sum gives |F| = 1046.6 electrons. The line's strength is |F|² times the number of equivalent reflections, 4, times the Lorentz and polarisation factor (1 + cos²2θ)/(sin²θ·cos θ) = 23.8. Neutrons have the same form without the factor 1 + cos²2θ.

### Lines

From 2θ = 3.1° to 70°, 203 distinct reflections reach 1% of the strongest for X-rays or for neutrons. These are the 150 strongest. Reflections that overlap are listed apart.

| h k l | d (Å) | 2θ (°) | Equivalents | X-ray F (electrons) | X-ray strength (strongest = 100) | Neutron F (fm) | Neutron strength (strongest = 100) |
| --- | --- | --- | --- | --- | --- | --- | --- |
| 2 0 0 | 16.7992 | 5.26 | 2 | 23.4 | 1.0 | 4.6 | 2.2 |
| 0 0 1 | 10.3682 | 8.52 | 2 | 49.4 | 1.7 | 7.3 | 2.2 |
| 2 0 −1 | 9.3636 | 9.44 | 2 | 93.8 | 4.9 | 11.1 | 4.0 |
| 4 0 1 | 6.1597 | 14.37 | 2 | 196.6 | 9.3 | 20.4 | 5.9 |
| 6 0 0 | 5.5997 | 15.81 | 2 | 159.4 | 5.0 | 16.3 | 3.1 |
| 2 0 −2 | 5.1385 | 17.24 | 2 | 110.2 | 2.0 | 10.2 | 1.0 |
| 2 0 2 | 4.7873 | 18.52 | 2 | 126.0 | 2.3 | 16.5 | 2.4 |
| 1 1 0 | 4.2318 | 20.98 | 4 | 143.2 | 4.5 | 17.5 | 4.1 |
| 4 0 2 | 4.1833 | 21.22 | 2 | 256.6 | 7.1 | 24.5 | 4.0 |
| 1 1 1 | 3.8966 | 22.80 | 4 | 153.8 | 4.4 | 18.7 | 4.0 |
| 8 0 1 | 3.7331 | 23.82 | 2 | 254.6 | 5.5 | 27.5 | 4.0 |
| 5 1 −1 | 3.4752 | 25.61 | 4 | 235.7 | 8.1 | 23.7 | 5.2 |
| 10 0 0 | 3.3598 | 26.51 | 2 | 426.7 | 12.3 | 51.0 | 11.2 |
| 4 0 −3 | 3.3472 | 26.61 | 2 | 173.6 | 2.0 | 20.3 | 1.8 |
| 10 0 −1 | 3.3207 | 26.83 | 2 | 194.5 | 2.5 | 24.0 | 2.4 |
| 2 0 3 | 3.3044 | 26.96 | 2 | 198.5 | 2.6 | 23.8 | 2.4 |
| 3 1 −2 | 3.2306 | 27.59 | 4 | 191.3 | 4.5 | 20.0 | 3.2 |
| 7 1 0 | 3.1885 | 27.96 | 4 | 185.8 | 4.2 | 21.7 | 3.7 |
| 6 0 −3 | 3.1212 | 28.58 | 2 | 636.7 | 23.3 | 75.2 | 21.2 |
| 3 1 2 | 3.0941 | 28.83 | 4 | 561.1 | 35.5 | 65.9 | 31.9 |
| 8 0 2 | 3.0798 | 28.97 | 2 | 450.5 | 11.3 | 52.2 | 9.9 |
| 4 0 3 | 3.0637 | 29.12 | 2 | 691.0 | 26.4 | 84.4 | 25.7 |
| 5 1 −2 | 3.0555 | 29.20 | 4 | 839.0 | 77.3 | 97.6 | 68.4 |
| 10 0 −2 | 2.9962 | 29.80 | 2 | 186.9 | 1.8 | 23.5 | 1.9 |
| 5 1 2 | 2.8688 | 31.15 | 4 | 378.8 | 13.7 | 46.6 | 13.8 |
| 7 1 −2 | 2.8229 | 31.67 | 4 | 234.5 | 5.1 | 29.7 | 5.4 |
| 9 1 0 | 2.8093 | 31.83 | 4 | 1046.6 | 100.0 | 128.0 | 100.0 |
| 12 0 0 | 2.7999 | 31.94 | 2 | 241.8 | 2.6 | 27.8 | 2.3 |
| 6 0 3 | 2.7889 | 32.07 | 2 | 226.5 | 2.3 | 27.9 | 2.3 |
| 9 1 −1 | 2.7785 | 32.19 | 4 | 546.8 | 26.6 | 69.9 | 29.2 |
| 1 1 −3 | 2.6978 | 33.18 | 4 | 562.2 | 26.4 | 69.1 | 27.0 |
| 3 1 −3 | 2.6710 | 33.52 | 4 | 250.2 | 5.1 | 31.2 | 5.4 |
| 10 0 2 | 2.6707 | 33.53 | 2 | 336.2 | 4.6 | 41.8 | 4.9 |
| 1 1 3 | 2.6563 | 33.71 | 4 | 146.7 | 1.7 | 19.2 | 2.0 |
| 9 1 1 | 2.6491 | 33.81 | 4 | 411.1 | 13.5 | 50.3 | 13.8 |
| 2 0 −4 | 2.6116 | 34.31 | 2 | 517.1 | 10.4 | 66.9 | 11.9 |
| 5 1 −3 | 2.5818 | 34.72 | 4 | 544.6 | 22.4 | 70.3 | 25.7 |
| 10 0 −3 | 2.5760 | 34.80 | 2 | 664.3 | 16.6 | 81.5 | 17.2 |
| 9 1 −2 | 2.5738 | 34.83 | 4 | 208.0 | 3.2 | 25.6 | 3.4 |
| 3 1 3 | 2.5555 | 35.09 | 4 | 873.4 | 56.4 | 110.2 | 61.9 |
| 8 0 3 | 2.5182 | 35.62 | 2 | 271.9 | 2.6 | 34.2 | 2.9 |
| 11 1 0 | 2.4834 | 36.14 | 4 | 267.5 | 5.0 | 36.0 | 6.3 |
| 6 0 −4 | 2.4735 | 36.29 | 2 | 499.5 | 8.6 | 63.7 | 9.7 |
| 7 1 −3 | 2.4473 | 36.69 | 4 | 376.0 | 9.5 | 50.0 | 11.7 |
| 14 0 −1 | 2.4053 | 37.36 | 2 | 397.2 | 5.1 | 45.3 | 4.7 |
| 14 0 0 | 2.3999 | 37.44 | 2 | 413.8 | 5.5 | 53.3 | 6.4 |
| 4 0 4 | 2.3937 | 37.54 | 2 | 307.0 | 3.0 | 37.0 | 3.1 |
| 9 1 2 | 2.3777 | 37.81 | 4 | 320.1 | 6.4 | 37.9 | 6.4 |
| 12 0 2 | 2.3437 | 38.38 | 2 | 661.8 | 13.3 | 86.2 | 16.1 |
| 11 1 −2 | 2.3344 | 38.54 | 4 | 158.1 | 1.5 | 21.2 | 1.9 |
| 12 0 −3 | 2.3227 | 38.74 | 2 | 298.2 | 2.6 | 37.2 | 2.9 |
| 14 0 −2 | 2.2901 | 39.31 | 2 | 728.9 | 15.3 | 94.1 | 18.4 |
| 1 1 −4 | 2.2261 | 40.49 | 4 | 191.8 | 2.0 | 21.8 | 1.9 |
| 13 1 0 | 2.2104 | 40.79 | 4 | 408.8 | 8.9 | 50.4 | 9.9 |
| 11 1 2 | 2.1557 | 41.87 | 4 | 169.1 | 1.4 | 22.4 | 1.9 |
| 0 2 0 | 2.1329 | 42.34 | 2 | 1399.2 | 47.7 | 183.2 | 60.9 |
| 13 1 1 | 2.1161 | 42.70 | 4 | 259.8 | 3.2 | 35.0 | 4.4 |
| 8 0 4 | 2.0916 | 43.22 | 2 | 536.0 | 6.7 | 69.4 | 8.4 |
| 2 0 −5 | 2.0901 | 43.25 | 2 | 426.7 | 4.2 | 55.7 | 5.4 |
| 12 0 3 | 2.0532 | 44.07 | 2 | 544.0 | 6.6 | 73.9 | 9.2 |
| 5 1 4 | 2.0398 | 44.37 | 4 | 189.3 | 1.6 | 25.0 | 2.1 |
| 12 0 −4 | 2.0335 | 44.52 | 2 | 309.2 | 2.1 | 42.2 | 3.0 |
| 2 0 5 | 2.0273 | 44.66 | 2 | 271.4 | 1.6 | 35.6 | 2.1 |
| 4 0 5 | 1.9569 | 46.36 | 2 | 321.6 | 2.1 | 42.9 | 2.9 |
| 7 1 4 | 1.9340 | 46.94 | 4 | 218.5 | 1.8 | 31.2 | 3.0 |
| 11 1 3 | 1.9258 | 47.15 | 4 | 207.2 | 1.6 | 25.8 | 2.0 |
| 15 1 −2 | 1.9249 | 47.18 | 4 | 211.6 | 1.7 | 24.9 | 1.9 |
| 16 0 −3 | 1.9037 | 47.74 | 2 | 515.6 | 4.9 | 71.9 | 7.6 |
| 11 1 −4 | 1.8922 | 48.04 | 4 | 191.0 | 1.3 | 28.3 | 2.3 |
| 18 0 −1 | 1.8786 | 48.41 | 2 | 459.9 | 3.8 | 64.8 | 6.0 |
| 3 1 −5 | 1.8742 | 48.54 | 4 | 238.1 | 2.0 | 28.0 | 2.3 |
| 10 0 −5 | 1.8727 | 48.58 | 2 | 394.9 | 2.8 | 53.9 | 4.2 |
| 6 0 5 | 1.8697 | 48.66 | 2 | 421.6 | 3.2 | 54.1 | 4.2 |
| 18 0 0 | 1.8666 | 48.75 | 2 | 518.1 | 4.8 | 68.0 | 6.6 |
| 7 1 −5 | 1.8086 | 50.42 | 4 | 227.5 | 1.7 | 30.0 | 2.4 |
| 10 2 0 | 1.8007 | 50.65 | 4 | 346.5 | 3.9 | 48.2 | 6.2 |
| 15 1 2 | 1.7872 | 51.06 | 4 | 225.8 | 1.6 | 31.3 | 2.6 |
| 13 1 3 | 1.7776 | 51.36 | 4 | 211.8 | 1.4 | 29.4 | 2.2 |
| 6 2 −3 | 1.7610 | 51.88 | 4 | 518.0 | 8.3 | 71.0 | 12.9 |
| 17 1 −2 | 1.7577 | 51.99 | 4 | 237.9 | 1.7 | 31.8 | 2.6 |
| 8 2 2 | 1.7535 | 52.12 | 4 | 360.5 | 4.0 | 47.9 | 5.8 |
| 4 2 3 | 1.7505 | 52.21 | 4 | 558.5 | 9.5 | 79.2 | 15.9 |
| 9 1 −5 | 1.7491 | 52.26 | 4 | 222.3 | 1.5 | 28.3 | 2.0 |
| 5 1 5 | 1.7470 | 52.33 | 4 | 205.4 | 1.3 | 31.1 | 2.4 |
| 16 0 −4 | 1.7420 | 52.49 | 2 | 260.7 | 1.0 | 39.2 | 1.9 |
| 2 0 −6 | 1.7413 | 52.51 | 2 | 388.2 | 2.3 | 55.9 | 3.9 |
| 6 0 −6 | 1.7128 | 53.45 | 2 | 399.5 | 2.3 | 55.2 | 3.7 |
| 2 0 6 | 1.6974 | 53.98 | 2 | 348.8 | 1.7 | 51.7 | 3.2 |
| 11 1 −5 | 1.6781 | 54.65 | 4 | 560.3 | 8.6 | 80.9 | 15.4 |
| 8 0 −6 | 1.6736 | 54.81 | 2 | 331.6 | 1.5 | 46.4 | 2.5 |
| 15 1 −4 | 1.6669 | 55.05 | 4 | 355.8 | 3.4 | 49.7 | 5.8 |
| 10 2 2 | 1.6666 | 55.06 | 4 | 270.6 | 2.0 | 38.8 | 3.5 |
| 2 2 −4 | 1.6520 | 55.59 | 4 | 428.7 | 4.8 | 63.8 | 9.3 |
| 15 1 3 | 1.6431 | 55.91 | 4 | 319.4 | 2.6 | 43.6 | 4.3 |
| 10 2 −3 | 1.6428 | 55.92 | 4 | 551.9 | 7.9 | 77.1 | 13.5 |
| 17 1 2 | 1.6381 | 56.10 | 4 | 251.8 | 1.6 | 33.6 | 2.5 |
| 19 1 0 | 1.6335 | 56.27 | 4 | 412.8 | 4.4 | 60.7 | 8.3 |
| 8 2 3 | 1.6275 | 56.50 | 4 | 224.9 | 1.3 | 32.2 | 2.3 |
| 20 0 1 | 1.6264 | 56.54 | 2 | 383.3 | 1.9 | 53.7 | 3.2 |
| 6 2 −4 | 1.6153 | 56.96 | 4 | 410.4 | 4.2 | 59.6 | 7.9 |
| 1 1 −6 | 1.6087 | 57.22 | 4 | 489.0 | 5.9 | 69.1 | 10.5 |
| 14 2 −1 | 1.5958 | 57.72 | 4 | 323.5 | 2.5 | 41.1 | 3.6 |
| 14 2 0 | 1.5943 | 57.79 | 4 | 337.5 | 2.7 | 49.6 | 5.3 |
| 4 2 4 | 1.5924 | 57.86 | 4 | 246.8 | 1.5 | 33.4 | 2.4 |
| 19 1 1 | 1.5856 | 58.13 | 4 | 269.1 | 1.7 | 37.8 | 3.1 |
| 16 0 −5 | 1.5777 | 58.45 | 2 | 331.0 | 1.3 | 44.8 | 2.1 |
| 12 2 2 | 1.5775 | 58.46 | 4 | 559.9 | 7.4 | 82.9 | 14.6 |
| 12 2 −3 | 1.5710 | 58.72 | 4 | 248.6 | 1.4 | 35.0 | 2.6 |
| 18 0 3 | 1.5625 | 59.08 | 2 | 458.7 | 2.4 | 68.4 | 4.9 |
| 14 2 −2 | 1.5608 | 59.15 | 4 | 615.0 | 8.6 | 89.9 | 16.9 |
| 3 1 6 | 1.5603 | 59.17 | 4 | 481.9 | 5.3 | 68.8 | 9.9 |
| 19 1 −3 | 1.5478 | 59.69 | 4 | 689.1 | 10.6 | 97.2 | 19.4 |
| 9 1 −6 | 1.5381 | 60.11 | 4 | 296.2 | 1.9 | 43.2 | 3.8 |
| 22 0 0 | 1.5272 | 60.58 | 2 | 404.6 | 1.8 | 57.5 | 3.3 |
| 17 1 3 | 1.5225 | 60.79 | 4 | 320.1 | 2.2 | 46.5 | 4.3 |
| 11 1 5 | 1.5174 | 61.01 | 4 | 392.3 | 3.3 | 57.5 | 6.6 |
| 21 1 −1 | 1.5079 | 61.44 | 4 | 243.3 | 1.2 | 34.4 | 2.3 |
| 8 2 4 | 1.4934 | 62.10 | 4 | 450.8 | 4.2 | 65.4 | 8.3 |
| 2 2 −5 | 1.4928 | 62.13 | 4 | 357.9 | 2.6 | 52.3 | 5.3 |
| 11 1 −6 | 1.4915 | 62.19 | 4 | 224.3 | 1.0 | 31.4 | 1.9 |
| 0 0 7 | 1.4812 | 62.67 | 2 | 309.4 | 1.0 | 45.9 | 2.0 |
| 14 0 5 | 1.4799 | 62.73 | 2 | 306.0 | 0.9 | 46.0 | 2.0 |
| 12 2 3 | 1.4792 | 62.77 | 4 | 463.9 | 4.3 | 70.9 | 9.6 |
| 12 2 −4 | 1.4718 | 63.12 | 4 | 255.8 | 1.3 | 39.4 | 2.9 |
| 2 2 5 | 1.4694 | 63.23 | 4 | 232.9 | 1.1 | 34.1 | 2.2 |
| 7 1 6 | 1.4689 | 63.26 | 4 | 371.5 | 2.7 | 57.9 | 6.3 |
| 8 0 −7 | 1.4553 | 63.92 | 2 | 330.1 | 1.0 | 48.0 | 2.1 |
| 4 2 5 | 1.4420 | 64.58 | 4 | 273.5 | 1.4 | 40.8 | 3.0 |
| 13 1 −6 | 1.4383 | 64.76 | 4 | 297.7 | 1.7 | 46.6 | 4.0 |
| 13 1 5 | 1.4374 | 64.81 | 4 | 499.8 | 4.7 | 73.1 | 9.7 |
| 16 2 −3 | 1.4203 | 65.69 | 4 | 432.1 | 3.4 | 67.6 | 8.2 |
| 9 1 6 | 1.4135 | 66.04 | 4 | 267.0 | 1.3 | 41.7 | 3.1 |
| 18 2 −1 | 1.4097 | 66.24 | 4 | 395.0 | 2.8 | 62.3 | 6.8 |
| 10 2 −5 | 1.4073 | 66.37 | 4 | 329.5 | 1.9 | 50.2 | 4.4 |
| 6 2 5 | 1.4060 | 66.44 | 4 | 362.1 | 2.3 | 51.4 | 4.6 |
| 18 2 0 | 1.4046 | 66.51 | 4 | 444.1 | 3.5 | 64.7 | 7.3 |
| 17 1 4 | 1.4020 | 66.66 | 4 | 386.9 | 2.6 | 60.0 | 6.3 |
| 21 1 2 | 1.3961 | 66.98 | 4 | 633.6 | 7.0 | 98.5 | 16.9 |
| 1 1 7 | 1.3912 | 67.24 | 4 | 475.6 | 3.9 | 73.6 | 9.4 |
| 23 1 0 | 1.3820 | 67.75 | 4 | 351.8 | 2.1 | 54.6 | 5.1 |
| 15 1 −6 | 1.3810 | 67.81 | 4 | 384.0 | 2.5 | 55.6 | 5.3 |
| 23 1 −2 | 1.3767 | 68.05 | 4 | 481.7 | 3.9 | 75.8 | 9.8 |
| 18 2 1 | 1.3748 | 68.15 | 4 | 211.0 | 0.7 | 33.7 | 1.9 |
| 9 1 −7 | 1.3644 | 68.74 | 4 | 328.7 | 1.8 | 53.1 | 4.7 |
| 19 1 −5 | 1.3622 | 68.87 | 4 | 219.5 | 0.8 | 37.3 | 2.3 |
| 15 1 5 | 1.3598 | 69.01 | 4 | 395.5 | 2.6 | 60.8 | 6.2 |
| 3 3 2 | 1.3557 | 69.25 | 4 | 391.2 | 2.5 | 58.9 | 5.8 |
| 5 3 −2 | 1.3524 | 69.44 | 4 | 573.2 | 5.3 | 84.9 | 11.9 |
| 16 2 −4 | 1.3492 | 69.63 | 4 | 225.8 | 0.8 | 37.9 | 2.4 |
| 2 2 −6 | 1.3489 | 69.65 | 4 | 325.3 | 1.7 | 52.2 | 4.5 |

## Ordering F1-9

DFT's static cell, in P1, has a = 8.484, b = 11.156 and c = 17.032 Å, with α = 93.8°, β = 97.1° and γ = 112.2°. The thermal strain comes from the learned potential's phonons in twelve strained cells. To first order it is the elastic compliance times Σ E·γ/V, where E is a mode's energy with its zero-point part, γ its Grüneisen tensor and V the volume. At 300 K that gives 0.36%, 0.58% and 0.47% along a, b and c. The cell then has a = 8.515, b = 11.221 and c = 17.113 Å, with α = 93.9°, β = 97.1° and γ = 112.2°, which is 1.5% larger in volume. The fractional coordinates are left as DFT's.

### Thermal motion

An atom of mass m has U = Σ E·e·e*/(m·ω²), averaged over the mesh's wave vectors and summed over the branches, where E is a mode's energy with its zero-point part and e the atom's part of its eigenvector. These come from the learned potential's harmonic phonons, on a mesh of 10×8×4. A finite mesh misses a little of the longest waves' motion. At 300 K the distinct sites have the following, in Å², with B = 8π²U for the mean.

| Element and Wyckoff letter | x | y | z | Least U | Middle | Greatest | Mean U | B |
| --- | --- | --- | --- | --- | --- | --- | --- | --- |
| Sb a | 0.3047 | 0.4958 | 0.2288 | 0.0082 | 0.0107 | 0.0132 | 0.0107 | 0.84 |
| Sb a | 0.1132 | 0.1027 | 0.2482 | 0.0083 | 0.0091 | 0.0106 | 0.0093 | 0.74 |
| Sb a | 0.6140 | 0.1038 | 0.2475 | 0.0083 | 0.0094 | 0.0106 | 0.0094 | 0.75 |
| Sb a | 0.2345 | 0.7990 | 0.3444 | 0.0085 | 0.0089 | 0.0106 | 0.0093 | 0.74 |
| Er a | 0.2416 | 0.0132 | 0.9371 | 0.0103 | 0.0105 | 0.0170 | 0.0126 | 1.00 |
| Er a | 0.4237 | 0.2682 | 0.1725 | 0.0081 | 0.0085 | 0.0108 | 0.0092 | 0.72 |
| Er a | 0.4446 | 0.7922 | 0.2119 | 0.0083 | 0.0094 | 0.0113 | 0.0097 | 0.76 |
| Er a | 0.4190 | 0.6345 | 0.4202 | 0.0083 | 0.0084 | 0.0113 | 0.0093 | 0.74 |
| Er a | 0.3988 | 0.1077 | 0.3783 | 0.0081 | 0.0095 | 0.0112 | 0.0096 | 0.76 |
| Er a | 0.6093 | 0.8916 | 0.6548 | 0.0102 | 0.0106 | 0.0170 | 0.0126 | 1.00 |
| Er a | 0.7406 | 0.0122 | 0.9376 | 0.0103 | 0.0106 | 0.0170 | 0.0126 | 1.00 |
| Er a | 0.9296 | 0.2674 | 0.1723 | 0.0081 | 0.0085 | 0.0107 | 0.0091 | 0.72 |
| Er a | 0.9539 | 0.7941 | 0.2113 | 0.0082 | 0.0096 | 0.0114 | 0.0097 | 0.77 |
| Er a | 0.9262 | 0.6349 | 0.4225 | 0.0082 | 0.0085 | 0.0110 | 0.0092 | 0.73 |
| Er a | 0.8995 | 0.1102 | 0.3791 | 0.0079 | 0.0097 | 0.0119 | 0.0098 | 0.78 |
| Er a | 0.1082 | 0.8909 | 0.6548 | 0.0103 | 0.0106 | 0.0169 | 0.0126 | 0.99 |
| Bi a | 0.7518 | 0.9483 | 0.1164 | 0.0091 | 0.0127 | 0.0141 | 0.0119 | 0.94 |
| Bi a | 0.4176 | 0.3653 | 0.9420 | 0.0169 | 0.0240 | 0.0246 | 0.0218 | 1.72 |
| Bi a | 0.2921 | 0.2004 | 0.7707 | 0.0159 | 0.0244 | 0.0290 | 0.0231 | 1.82 |
| Bi a | 0.8977 | 0.7910 | 0.0058 | 0.0139 | 0.0149 | 0.0187 | 0.0158 | 1.25 |
| Bi a | 0.1094 | 0.2062 | 0.0269 | 0.0093 | 0.0096 | 0.0168 | 0.0119 | 0.94 |
| Bi a | 0.5643 | 0.5772 | 0.1149 | 0.0124 | 0.0136 | 0.0166 | 0.0142 | 1.12 |
| Bi a | 0.5586 | 0.7054 | 0.8209 | 0.0152 | 0.0243 | 0.0287 | 0.0227 | 1.80 |
| Bi a | 0.6753 | 0.4528 | 0.7964 | 0.0144 | 0.0167 | 0.0861 | 0.0391 | 3.09 |
| Bi a | 0.4320 | 0.5371 | 0.6504 | 0.0170 | 0.0242 | 0.0248 | 0.0220 | 1.74 |
| Bi a | 0.7345 | 0.7967 | 0.3433 | 0.0084 | 0.0094 | 0.0112 | 0.0097 | 0.76 |
| Bi a | 0.2809 | 0.3225 | 0.4800 | 0.0125 | 0.0137 | 0.0174 | 0.0146 | 1.15 |
| Bi a | 0.7388 | 0.6965 | 0.5648 | 0.0094 | 0.0098 | 0.0166 | 0.0119 | 0.94 |
| Bi a | 0.4521 | 0.1126 | 0.5871 | 0.0140 | 0.0165 | 0.0190 | 0.0165 | 1.30 |
| Bi a | 0.9254 | 0.9529 | 0.7961 | 0.0087 | 0.0110 | 0.0305 | 0.0167 | 1.32 |
| Bi a | 0.5965 | 0.9539 | 0.4759 | 0.0091 | 0.0127 | 0.0140 | 0.0119 | 0.94 |
| Bi a | 0.5426 | 0.4082 | 0.3630 | 0.0081 | 0.0113 | 0.0131 | 0.0108 | 0.86 |
| Bi a | 0.8055 | 0.4953 | 0.2298 | 0.0083 | 0.0108 | 0.0131 | 0.0107 | 0.85 |
| Bi a | 0.2535 | 0.9496 | 0.1152 | 0.0088 | 0.0125 | 0.0144 | 0.0119 | 0.94 |
| Bi a | 0.9165 | 0.3643 | 0.9413 | 0.0165 | 0.0238 | 0.0243 | 0.0215 | 1.70 |
| Bi a | 0.7934 | 0.2004 | 0.7705 | 0.0157 | 0.0248 | 0.0288 | 0.0231 | 1.82 |
| Bi a | 0.3976 | 0.7919 | 0.0050 | 0.0138 | 0.0158 | 0.0188 | 0.0161 | 1.27 |
| Bi a | 0.6105 | 0.2074 | 0.0279 | 0.0095 | 0.0099 | 0.0164 | 0.0119 | 0.94 |
| Bi a | 0.0704 | 0.5760 | 0.1141 | 0.0119 | 0.0135 | 0.0168 | 0.0141 | 1.11 |
| Bi a | 0.0578 | 0.7051 | 0.8209 | 0.0156 | 0.0242 | 0.0285 | 0.0227 | 1.80 |
| Bi a | 0.1761 | 0.4535 | 0.7966 | 0.0145 | 0.0170 | 0.0862 | 0.0392 | 3.10 |
| Bi a | 0.9314 | 0.5378 | 0.6503 | 0.0170 | 0.0240 | 0.0251 | 0.0220 | 1.74 |
| Bi a | 0.7801 | 0.3238 | 0.4788 | 0.0125 | 0.0137 | 0.0171 | 0.0144 | 1.14 |
| Bi a | 0.2407 | 0.6968 | 0.5659 | 0.0093 | 0.0097 | 0.0170 | 0.0120 | 0.95 |
| Bi a | 0.9516 | 0.1116 | 0.5864 | 0.0139 | 0.0158 | 0.0188 | 0.0162 | 1.28 |
| Bi a | 0.4255 | 0.9530 | 0.7959 | 0.0088 | 0.0109 | 0.0302 | 0.0166 | 1.31 |
| Bi a | 0.0969 | 0.9541 | 0.4762 | 0.0091 | 0.0127 | 0.0137 | 0.0119 | 0.94 |
| Bi a | 0.0457 | 0.4076 | 0.3629 | 0.0079 | 0.0111 | 0.0132 | 0.0107 | 0.85 |

| T (K) | Mean U of Sb | Mean U of Er | Mean U of Bi |
| --- | --- | --- | --- |
| 0 | 0.0015 | 0.0013 | 0.0015 |
| 100 | 0.0035 | 0.0037 | 0.0059 |
| 200 | 0.0066 | 0.0071 | 0.0115 |
| 300 | 0.0097 | 0.0105 | 0.0172 |
| 400 | 0.0129 | 0.0140 | 0.0229 |
| 600 | 0.0192 | 0.0209 | 0.0343 |
| 900 | 0.0288 | 0.0313 | 0.0514 |

### The strongest X-ray line, worked through

For 2 −1 4, d = 2.8144 Å, so 2θ = 31.77° and sin θ/λ = 0.1777 per Å. Each element's sum is over its atoms in the calculated cell of 48, and holds their phases and thermal factors.

| Element | f (electrons) | Sum, real part | Imaginary part |
| --- | --- | --- | --- |
| Sb | 42.31 | 3.349 | 1.760 |
| Er | 58.71 | 5.861 | 3.286 |
| Bi | 72.01 | 18.429 | 10.710 |

Adding f times each sum gives |F| = 2089.3 electrons. The line's strength is |F|² times the number of equivalent reflections, 2, times the Lorentz and polarisation factor (1 + cos²2θ)/(sin²θ·cos θ) = 23.9. Neutrons have the same form without the factor 1 + cos²2θ.

### Lines

From 2θ = 3.1° to 70°, 330 distinct reflections reach 1% of the strongest for X-rays or for neutrons. These are the 150 strongest. Reflections that overlap are listed apart.

| h k l | d (Å) | 2θ (°) | Equivalents | X-ray F (electrons) | X-ray strength (strongest = 100) | Neutron F (fm) | Neutron strength (strongest = 100) |
| --- | --- | --- | --- | --- | --- | --- | --- |
| 0 0 1 | 16.8516 | 5.24 | 2 | 53.0 | 2.6 | 9.5 | 3.9 |
| 0 1 0 | 10.3098 | 8.57 | 2 | 123.4 | 5.2 | 16.6 | 4.5 |
| 0 1 −1 | 9.3263 | 9.48 | 2 | 153.9 | 6.6 | 19.0 | 4.9 |
| 0 1 2 | 6.1594 | 14.37 | 2 | 350.1 | 14.7 | 36.9 | 8.0 |
| 0 0 3 | 5.6172 | 15.76 | 2 | 311.2 | 9.6 | 31.9 | 5.0 |
| 0 2 1 | 4.7663 | 18.60 | 2 | 286.0 | 5.8 | 36.6 | 4.7 |
| 2 −1 0 | 4.2247 | 21.01 | 2 | 296.4 | 4.8 | 35.8 | 3.6 |
| −2 1 1 | 4.2227 | 21.02 | 2 | 290.3 | 4.6 | 35.1 | 3.4 |
| 0 2 2 | 4.1722 | 21.28 | 2 | 483.3 | 12.5 | 45.8 | 5.7 |
| −2 2 1 | 3.8835 | 22.88 | 2 | 291.5 | 3.9 | 35.9 | 3.1 |
| 0 1 4 | 3.7403 | 23.77 | 2 | 513.2 | 11.2 | 54.8 | 6.6 |
| 2 −2 2 | 3.4715 | 25.64 | 2 | 386.5 | 5.4 | 38.7 | 2.8 |
| 2 0 −3 | 3.4702 | 25.65 | 2 | 409.4 | 6.1 | 41.4 | 3.2 |
| 0 0 5 | 3.3703 | 26.42 | 2 | 840.4 | 24.0 | 100.7 | 18.2 |
| 0 3 1 | 3.2881 | 27.10 | 2 | 395.1 | 5.0 | 47.3 | 3.8 |
| 2 1 −2 | 3.2223 | 27.66 | 2 | 401.6 | 5.0 | 42.1 | 2.9 |
| 2 −3 1 | 3.2182 | 27.70 | 2 | 407.7 | 5.1 | 42.8 | 3.0 |
| −2 1 4 | 3.1864 | 27.98 | 2 | 362.2 | 3.9 | 42.3 | 2.9 |
| 0 3 −3 | 3.1088 | 28.69 | 2 | 1334.1 | 50.7 | 157.0 | 37.8 |
| 2 1 1 | 3.0897 | 28.87 | 2 | 1188.6 | 39.7 | 139.1 | 29.3 |
| −2 3 2 | 3.0816 | 28.95 | 2 | 1191.7 | 39.7 | 139.5 | 29.3 |
| 0 2 4 | 3.0797 | 28.97 | 2 | 875.9 | 21.4 | 101.5 | 15.5 |
| 0 3 2 | 3.0521 | 29.24 | 2 | 1361.7 | 50.8 | 166.5 | 41.0 |
| 2 1 −3 | 3.0488 | 29.27 | 2 | 1654.7 | 74.8 | 192.9 | 54.9 |
| 2 −3 2 | 3.0468 | 29.29 | 2 | 1666.2 | 75.7 | 194.3 | 55.6 |
| 2 1 2 | 2.8671 | 31.17 | 2 | 732.6 | 12.8 | 90.9 | 10.8 |
| −2 3 3 | 2.8594 | 31.26 | 2 | 736.1 | 12.9 | 91.3 | 10.9 |
| 2 1 −4 | 2.8183 | 31.72 | 2 | 462.9 | 4.9 | 58.0 | 4.3 |
| 2 −3 3 | 2.8179 | 31.73 | 2 | 458.9 | 4.8 | 57.6 | 4.2 |
| 2 −1 4 | 2.8144 | 31.77 | 2 | 2089.3 | 100.0 | 255.3 | 82.4 |
| −2 1 5 | 2.8092 | 31.83 | 2 | 2082.8 | 99.0 | 254.6 | 81.7 |
| 0 0 6 | 2.8086 | 31.84 | 2 | 528.8 | 6.4 | 60.3 | 4.6 |
| 0 3 3 | 2.7815 | 32.16 | 2 | 435.7 | 4.2 | 53.7 | 3.6 |
| 2 −2 4 | 2.7809 | 32.16 | 2 | 1126.5 | 28.3 | 142.9 | 25.3 |
| 2 0 −5 | 2.7780 | 32.20 | 2 | 1142.2 | 29.0 | 144.8 | 25.9 |
| 2 2 −1 | 2.6889 | 33.29 | 2 | 1095.5 | 24.8 | 135.3 | 21.2 |
| 2 −4 0 | 2.6837 | 33.36 | 2 | 1091.0 | 24.5 | 134.9 | 21.0 |
| 0 2 5 | 2.6727 | 33.50 | 2 | 719.5 | 10.6 | 89.1 | 9.1 |
| 2 2 −2 | 2.6621 | 33.64 | 2 | 445.7 | 4.0 | 56.2 | 3.6 |
| 2 −4 1 | 2.6580 | 33.69 | 2 | 446.3 | 4.0 | 56.3 | 3.6 |
| 2 0 4 | 2.6537 | 33.75 | 2 | 808.9 | 13.1 | 99.8 | 11.3 |
| −2 2 5 | 2.6475 | 33.83 | 2 | 807.9 | 13.0 | 99.7 | 11.2 |
| 0 4 −1 | 2.5966 | 34.51 | 2 | 1094.6 | 22.9 | 141.0 | 21.6 |
| 2 2 −3 | 2.5739 | 34.83 | 2 | 1107.5 | 23.0 | 143.1 | 21.8 |
| 0 3 −5 | 2.5716 | 34.86 | 2 | 1253.7 | 29.4 | 154.8 | 25.5 |
| 2 −4 2 | 2.5710 | 34.87 | 2 | 1108.4 | 23.0 | 143.2 | 21.8 |
| 2 2 1 | 2.5496 | 35.17 | 2 | 1724.7 | 54.6 | 217.4 | 49.5 |
| −2 4 2 | 2.5433 | 35.26 | 2 | 1715.5 | 53.8 | 216.4 | 48.8 |
| 0 3 4 | 2.5141 | 35.68 | 2 | 494.6 | 4.4 | 62.5 | 4.0 |
| 2 −1 5 | 2.4891 | 36.06 | 2 | 539.1 | 5.1 | 72.1 | 5.2 |
| −2 1 6 | 2.4846 | 36.12 | 2 | 537.8 | 5.0 | 71.9 | 5.2 |
| 0 4 −3 | 2.4616 | 36.47 | 2 | 962.0 | 15.7 | 123.6 | 15.0 |
| 2 2 −4 | 2.4410 | 36.79 | 2 | 749.6 | 9.4 | 99.6 | 9.6 |
| 2 −4 3 | 2.4393 | 36.82 | 2 | 743.9 | 9.2 | 98.9 | 9.4 |
| 0 1 −7 | 2.4117 | 37.25 | 2 | 734.1 | 8.7 | 84.3 | 6.7 |
| 0 0 7 | 2.4074 | 37.32 | 2 | 822.3 | 10.9 | 106.1 | 10.6 |
| 0 4 2 | 2.3832 | 37.72 | 2 | 603.6 | 5.7 | 74.1 | 5.1 |
| 2 1 4 | 2.3798 | 37.77 | 2 | 610.8 | 5.9 | 73.1 | 4.9 |
| −2 3 5 | 2.3740 | 37.87 | 2 | 619.5 | 6.0 | 74.2 | 5.0 |
| 0 2 6 | 2.3467 | 38.33 | 2 | 1394.0 | 29.6 | 180.5 | 29.2 |
| 0 3 −6 | 2.3208 | 38.77 | 2 | 568.2 | 4.8 | 71.4 | 4.5 |
| 0 2 −7 | 2.2934 | 39.25 | 2 | 1476.2 | 31.4 | 190.7 | 31.2 |
| 2 −1 6 | 2.2161 | 40.68 | 2 | 789.3 | 8.3 | 97.7 | 7.7 |
| −2 1 7 | 2.2124 | 40.75 | 2 | 786.7 | 8.2 | 97.3 | 7.6 |
| −4 2 1 | 2.1286 | 42.43 | 2 | 2793.2 | 94.6 | 365.9 | 100.0 |
| 0 4 4 | 2.0861 | 43.34 | 2 | 1097.6 | 13.9 | 143.4 | 14.8 |
| 0 5 −1 | 2.0781 | 43.51 | 2 | 771.2 | 6.8 | 100.8 | 7.3 |
| 0 3 6 | 2.0531 | 44.07 | 2 | 1033.8 | 11.9 | 140.5 | 13.8 |
| 0 4 −6 | 2.0289 | 44.62 | 2 | 627.3 | 4.3 | 84.4 | 4.9 |
| 0 5 1 | 2.0167 | 44.91 | 2 | 606.6 | 3.9 | 79.2 | 4.2 |
| 0 5 2 | 1.9477 | 46.59 | 2 | 718.3 | 5.1 | 96.0 | 5.9 |
| 0 3 −8 | 1.9046 | 47.71 | 2 | 1059.6 | 10.4 | 147.2 | 13.2 |
| 0 1 −9 | 1.8839 | 48.27 | 2 | 924.5 | 7.7 | 129.1 | 10.0 |
| 0 0 9 | 1.8724 | 48.59 | 2 | 1043.4 | 9.7 | 136.6 | 11.0 |
| 0 5 −5 | 1.8653 | 48.78 | 2 | 824.2 | 6.0 | 112.3 | 7.4 |
| 0 5 3 | 1.8622 | 48.87 | 2 | 778.5 | 5.3 | 100.1 | 5.9 |
| 4 −2 4 | 1.8013 | 50.64 | 2 | 674.3 | 3.7 | 94.3 | 4.9 |
| −4 2 6 | 1.7982 | 50.73 | 2 | 683.2 | 3.8 | 95.5 | 5.0 |
| 4 1 −4 | 1.7571 | 52.00 | 2 | 1087.5 | 9.0 | 148.3 | 11.6 |
| 4 −5 2 | 1.7556 | 52.05 | 2 | 1083.1 | 9.0 | 147.7 | 11.5 |
| 4 0 3 | 1.7533 | 52.13 | 2 | 684.5 | 3.6 | 91.1 | 4.4 |
| −4 4 5 | 1.7489 | 52.27 | 2 | 708.7 | 3.8 | 94.5 | 4.7 |
| 4 1 1 | 1.7481 | 52.29 | 2 | 1103.3 | 9.2 | 156.6 | 12.8 |
| −4 5 3 | 1.7438 | 52.43 | 2 | 1096.0 | 9.0 | 155.7 | 12.6 |
| 0 6 −1 | 1.7313 | 52.84 | 2 | 790.9 | 4.6 | 113.3 | 6.6 |
| 0 6 −3 | 1.7035 | 53.77 | 2 | 757.9 | 4.1 | 106.1 | 5.6 |
| 0 6 1 | 1.6884 | 54.29 | 2 | 620.0 | 2.7 | 93.0 | 4.3 |
| 2 4 −6 | 1.6730 | 54.83 | 2 | 1142.3 | 8.8 | 164.7 | 13.1 |
| 2 −6 5 | 1.6720 | 54.87 | 2 | 1151.4 | 9.0 | 166.0 | 13.3 |
| 2 3 −8 | 1.6648 | 55.12 | 2 | 697.7 | 3.3 | 98.3 | 4.6 |
| 2 −5 7 | 1.6648 | 55.12 | 2 | 684.7 | 3.1 | 96.5 | 4.5 |
| 4 2 −2 | 1.6477 | 55.74 | 2 | 893.3 | 5.2 | 132.2 | 8.2 |
| 4 −6 0 | 1.6446 | 55.86 | 2 | 917.3 | 5.5 | 135.7 | 8.7 |
| 4 1 −6 | 1.6399 | 56.03 | 2 | 1044.8 | 7.0 | 147.0 | 10.1 |
| 4 −5 4 | 1.6396 | 56.04 | 2 | 1037.2 | 6.9 | 145.9 | 10.0 |
| 2 −1 9 | 1.6385 | 56.09 | 2 | 769.3 | 3.8 | 113.8 | 6.1 |
| −2 1 10 | 1.6363 | 56.17 | 2 | 768.5 | 3.8 | 113.8 | 6.0 |
| 0 1 10 | 1.6311 | 56.36 | 2 | 768.5 | 3.8 | 108.3 | 5.4 |
| 4 2 −4 | 1.6111 | 57.12 | 2 | 801.7 | 4.0 | 117.5 | 6.3 |
| 4 −6 2 | 1.6091 | 57.20 | 2 | 773.6 | 3.7 | 113.6 | 5.8 |
| 2 5 −1 | 1.6015 | 57.50 | 2 | 981.8 | 5.9 | 139.6 | 8.8 |
| 2 −7 0 | 1.5992 | 57.59 | 2 | 976.8 | 5.8 | 138.9 | 8.6 |
| 4 −2 6 | 1.5961 | 57.71 | 2 | 666.3 | 2.7 | 98.1 | 4.3 |
| −4 2 8 | 1.5932 | 57.83 | 2 | 671.3 | 2.7 | 98.9 | 4.4 |
| 4 0 5 | 1.5786 | 58.41 | 2 | 1176.3 | 8.1 | 173.0 | 13.1 |
| −4 4 7 | 1.5746 | 58.58 | 2 | 1183.8 | 8.2 | 174.2 | 13.3 |
| 0 3 9 | 1.5644 | 58.99 | 2 | 907.1 | 4.7 | 134.9 | 7.9 |
| 4 −4 6 | 1.5608 | 59.15 | 2 | 1260.0 | 9.1 | 184.4 | 14.6 |
| 4 0 −8 | 1.5595 | 59.20 | 2 | 1228.1 | 8.6 | 179.9 | 13.9 |
| 2 5 1 | 1.5542 | 59.42 | 2 | 955.0 | 5.2 | 137.4 | 8.1 |
| −2 7 2 | 1.5516 | 59.53 | 2 | 953.4 | 5.1 | 137.3 | 8.0 |
| 2 −4 9 | 1.5493 | 59.63 | 2 | 1326.3 | 9.9 | 188.0 | 15.0 |
| 2 2 −10 | 1.5485 | 59.66 | 2 | 1326.6 | 9.9 | 188.2 | 15.0 |
| 0 0 11 | 1.5320 | 60.37 | 2 | 746.8 | 3.0 | 107.0 | 4.8 |
| 2 4 5 | 1.5153 | 61.11 | 2 | 809.7 | 3.5 | 118.2 | 5.7 |
| −2 6 6 | 1.5126 | 61.23 | 2 | 808.4 | 3.5 | 118.1 | 5.7 |
| 4 2 3 | 1.4919 | 62.17 | 2 | 926.7 | 4.4 | 135.7 | 7.4 |
| −4 6 5 | 1.4879 | 62.36 | 2 | 910.5 | 4.2 | 133.5 | 7.1 |
| 4 1 5 | 1.4797 | 62.74 | 2 | 888.0 | 4.0 | 135.7 | 7.3 |
| −4 5 7 | 1.4758 | 62.93 | 2 | 875.5 | 3.8 | 134.1 | 7.1 |
| 2 5 3 | 1.4644 | 63.47 | 2 | 704.4 | 2.4 | 109.4 | 4.6 |
| −2 7 4 | 1.4620 | 63.59 | 2 | 702.0 | 2.4 | 109.1 | 4.6 |
| 0 7 −4 | 1.4476 | 64.30 | 2 | 694.8 | 2.3 | 102.4 | 4.0 |
| 2 4 6 | 1.4361 | 64.88 | 2 | 1009.7 | 4.7 | 148.4 | 8.3 |
| 2 5 −7 | 1.4337 | 65.00 | 2 | 671.6 | 2.1 | 103.1 | 4.0 |
| −2 6 7 | 1.4336 | 65.00 | 2 | 1012.4 | 4.8 | 148.9 | 8.3 |
| 2 −7 6 | 1.4329 | 65.04 | 2 | 666.7 | 2.1 | 102.4 | 3.9 |
| 4 −5 7 | 1.4197 | 65.72 | 2 | 885.1 | 3.5 | 137.8 | 7.0 |
| 4 1 −9 | 1.4190 | 65.75 | 2 | 886.2 | 3.6 | 138.0 | 7.0 |
| 4 −3 8 | 1.4118 | 66.13 | 2 | 782.1 | 2.7 | 122.3 | 5.5 |
| −4 1 10 | 1.4097 | 66.24 | 2 | 807.6 | 2.9 | 126.1 | 5.8 |
| 4 −2 8 | 1.4072 | 66.38 | 2 | 898.1 | 3.6 | 130.3 | 6.2 |
| −4 2 10 | 1.4046 | 66.52 | 2 | 889.8 | 3.5 | 129.3 | 6.1 |
| 2 3 8 | 1.4031 | 66.60 | 2 | 765.1 | 2.6 | 119.7 | 5.2 |
| 4 −7 4 | 1.4022 | 66.64 | 2 | 691.9 | 2.1 | 105.2 | 4.0 |
| −2 5 9 | 1.4007 | 66.72 | 2 | 756.7 | 2.5 | 118.5 | 5.1 |
| 2 1 10 | 1.3998 | 66.78 | 2 | 1349.4 | 8.0 | 207.8 | 15.6 |
| −2 3 11 | 1.3977 | 66.89 | 2 | 1354.1 | 8.0 | 208.7 | 15.7 |
| 2 −1 11 | 1.3864 | 67.51 | 2 | 692.9 | 2.1 | 107.8 | 4.1 |
| 2 6 0 | 1.3850 | 67.58 | 2 | 880.7 | 3.3 | 138.5 | 6.8 |
| −2 1 12 | 1.3848 | 67.60 | 2 | 693.7 | 2.1 | 108.1 | 4.1 |
| −2 8 1 | 1.3831 | 67.69 | 2 | 883.4 | 3.3 | 139.0 | 6.8 |
| 2 −3 11 | 1.3799 | 67.87 | 2 | 1005.3 | 4.3 | 157.6 | 8.8 |
| 2 1 −12 | 1.3789 | 67.92 | 2 | 991.7 | 4.2 | 155.6 | 8.5 |
| 2 4 7 | 1.3592 | 69.04 | 2 | 763.3 | 2.4 | 118.3 | 4.8 |
| −2 6 8 | 1.3570 | 69.17 | 2 | 762.9 | 2.4 | 118.3 | 4.8 |
| 6 −1 0 | 1.3538 | 69.36 | 2 | 826.8 | 2.8 | 123.9 | 5.3 |
| −6 5 3 | 1.3518 | 69.48 | 2 | 833.6 | 2.8 | 124.9 | 5.3 |
| −6 1 4 | 1.3498 | 69.59 | 2 | 1118.0 | 5.0 | 166.1 | 9.4 |
| 6 −5 1 | 1.3493 | 69.62 | 2 | 1142.2 | 5.2 | 169.9 | 9.8 |

## Limits

As a test, six supercells were drawn from the harmonic phonons' own distribution of displacements, with zero-point motion. This is the rms force that the harmonic constants miss in them, as a share of the whole, at the first of 100, 300 and 600 K where it passes 40%. The test's supercell is smaller than the phonons', and has harmonic constants of its own. A large share need not shift an element's mean frequency much.

| T (K) | All atoms of ordering F1-1 | Sb | Er | Bi |
| --- | --- | --- | --- | --- |
| 600 | 41% | 31% | 32% | 46% |

| T (K) | All atoms of ordering F1-9 | Sb | Er | Bi |
| --- | --- | --- | --- | --- |
| 600 | 41% | 32% | 33% | 45% |

Texture, absorption, anomalous scattering and diffuse scattering are left out. Each ordering is periodic, so lines that come only from its order would be weaker, broader or absent in a disordered sample. With the force constants interpolated between the supercell's own wave vectors, ordering F1-1 has imaginary modes down to 0.15i THz, which are left out of any sum that meets them. At q = (−1/2, 1/2, 0) in the conventional cell's reciprocal axes, interpolation gives 0.15i THz, and a supercell that holds that wave vector gives 0.10i THz. That is too slight to show an instability. With the force constants interpolated between the supercell's own wave vectors, ordering F1-9 has imaginary modes down to 0.03i THz, which are left out of any sum that meets them. They may be artefacts of that interpolation. In ordering F1-1 41% of the rms force at 600 K isn't harmonic, so its values at that temperature and above are rough. In ordering F1-9 41% of the rms force at 600 K isn't harmonic, so its values at that temperature and above are rough.
